# Inelastic neutron scattering: Na4MnSiPt2Pb4CSeF36, polymorph F3

The nominal charges in Na4MnSiPt2Pb4CSeF36 are Na +1, Mn +4, Si +4, Pt +4, Pb +2, C +4, Se +4 and F -1.

The phonons here are calculated in the learned interatomic potential that was used for the structure search.

A neutron that creates a phonon loses that phonon's energy, so the scattering at each momentum transfer Q maps the spectrum. For one mode of angular frequency ω and eigenvector e, the strength is |Σ b·exp(−Q·U·Q/2)·(Q·e)/√m|²·(n + 1)·ħ/(2ω). Σ runs over the primitive cell's N atoms, b is the natural element's coherent scattering length in pymatgen's table, U the atom's mean square displacement, m its mass and n the mode's occupation. The dynamical matrix is taken at Q with the atoms' positions in its phases, so e already holds the phase factor through which the atoms interfere. S(Q, E) is the sum of the strengths in an energy bin, averaged over the directions of Q, and divided by N and by the bin's width. Modes under 0.1 THz are left out.

Polymorph F3 is an ensemble of orderings. This covers ordering F3-1 (P1, 50 atoms) and ordering F3-5 (P1, 50 atoms), which stand for 84% and 16% of its weight at 300 K, each for itself and for any uncalculated orderings that are assigned to it.

## Ordering F3-1

The phonons are the learned potential's, from a supercell of 2850 atoms. In each of 40 shells of Q, 0.25 1/Å thick, 100 vectors were drawn at random. The table gives S(Q, E) in thousandths of fm² per meV and atom, averaged over ranges of Q in 1/Å. Empty rows are skipped. Below the optical modes the scattering comes from few of the vectors, and is the least sure. Warming fills the low modes, but its thermal factor also weakens every one-phonon line, so the warm spectrum can lie under the cold one at high energies.

| Energy (meV) | 20 K, Q 0 to 2 | 20 K, Q 2 to 4 | 20 K, Q 4 to 6 | 20 K, Q 6 to 8 | 20 K, Q 8 to 10 | 300 K, Q 2 to 10 |
| --- | --- | --- | --- | --- | --- | --- |
| 0.0 to 2.6 | 2.0 | 25.2 | 59.6 | 118.7 | 116.1 | 333.4 |
| 2.6 to 5.2 | 9.2 | 89.2 | 219.4 | 377.1 | 522.6 | 637.2 |
| 5.2 to 7.9 | 10.2 | 84.2 | 215.2 | 365.3 | 497.8 | 421.5 |
| 7.9 to 10.5 | 6.7 | 67.7 | 159.8 | 276.1 | 375.9 | 249.2 |
| 10.5 to 13.1 | 4.7 | 49.2 | 114.6 | 192.7 | 269.6 | 151.5 |
| 13.1 to 15.7 | 2.9 | 32.1 | 74.2 | 127.4 | 183.6 | 92.3 |
| 15.7 to 18.3 | 2.0 | 23.0 | 55.0 | 92.7 | 128.4 | 61.1 |
| 18.3 to 21.0 | 2.0 | 16.1 | 38.1 | 66.9 | 89.4 | 38.0 |
| 21.0 to 23.6 | 1.1 | 6.7 | 16.7 | 29.0 | 40.5 | 13.9 |
| 23.6 to 26.2 | 2.4 | 15.0 | 36.5 | 64.0 | 88.2 | 31.1 |
| 26.2 to 28.8 | 2.2 | 14.3 | 36.4 | 63.2 | 86.9 | 28.5 |
| 28.8 to 31.4 | 2.9 | 20.2 | 49.8 | 82.9 | 115.1 | 33.9 |
| 31.4 to 34.0 | 2.2 | 13.4 | 33.1 | 56.0 | 77.9 | 22.5 |
| 34.0 to 36.7 | 2.1 | 12.8 | 31.8 | 55.7 | 76.0 | 21.1 |
| 36.7 to 39.3 | 2.1 | 8.3 | 21.9 | 39.6 | 54.3 | 16.0 |
| 39.3 to 41.9 | 1.3 | 5.6 | 14.0 | 25.9 | 35.6 | 10.5 |
| 41.9 to 44.5 | 0.7 | 2.8 | 8.2 | 14.3 | 19.1 | 5.8 |
| 44.5 to 47.1 | 0.4 | 1.4 | 3.8 | 7.0 | 9.6 | 2.9 |
| 47.1 to 49.8 | 0.9 | 3.8 | 10.5 | 18.0 | 25.4 | 6.3 |
| 49.8 to 52.4 | 1.1 | 4.3 | 12.7 | 22.2 | 29.5 | 6.9 |
| 52.4 to 55.0 | 0.5 | 3.4 | 8.8 | 14.1 | 19.4 | 4.0 |
| 55.0 to 57.6 | 0.3 | 2.0 | 4.9 | 6.8 | 10.0 | 1.6 |
| 57.6 to 60.2 | 0.5 | 3.0 | 9.0 | 14.3 | 22.9 | 5.6 |
| 60.2 to 62.9 | 0.2 | 1.4 | 3.8 | 6.5 | 9.2 | 2.6 |
| 62.9 to 65.5 | 0.5 | 4.7 | 12.3 | 20.6 | 30.5 | 8.6 |
| 68.1 to 70.7 | 0.3 | 1.9 | 4.8 | 8.2 | 11.5 | 2.9 |
| 70.7 to 73.3 | 0.6 | 3.4 | 9.2 | 15.2 | 23.0 | 6.2 |
| 73.3 to 76.0 | 0.8 | 5.9 | 15.2 | 25.7 | 37.6 | 9.1 |
| 76.0 to 78.6 | 0.9 | 3.6 | 11.4 | 18.3 | 26.2 | 5.9 |
| 78.6 to 81.2 | 0.4 | 1.9 | 8.5 | 11.8 | 15.3 | 2.7 |
| 81.2 to 83.8 | 0.1 | 0.6 | 1.6 | 2.8 | 4.0 | 1.2 |
| 83.8 to 86.4 | 0.4 | 0.8 | 2.7 | 4.8 | 6.4 | 1.7 |
| 86.4 to 89.1 | 0.2 | 0.8 | 2.1 | 3.8 | 5.0 | 1.3 |
| 89.1 to 91.7 | 0.1 | 0.7 | 1.4 | 2.9 | 3.9 | 1.2 |
| 91.7 to 94.3 | 0.1 | 0.7 | 1.2 | 2.4 | 3.4 | 1.0 |
| 99.5 to 102.1 | 0.0 | 0.4 | 0.6 | 1.6 | 2.0 | 0.5 |
| 102.1 to 104.8 | 0.0 | 0.3 | 0.5 | 1.1 | 1.1 | 0.4 |
| 112.6 to 115.2 | 0.2 | 0.5 | 2.0 | 2.5 | 3.1 | 0.4 |
| 154.5 to 157.2 | 0.1 | 1.4 | 2.0 | 4.5 | 6.5 | 0.9 |
| 159.8 to 162.4 | 0.2 | 2.7 | 4.0 | 8.0 | 12.2 | 1.7 |

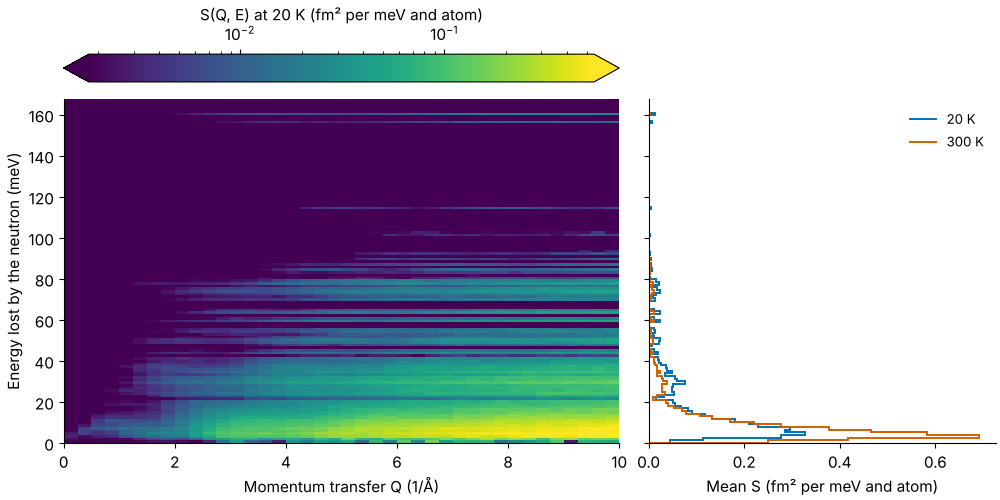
The coherent one-phonon scattering by a powder of ordering F3-1 at 20 K (left, on a logarithmic scale), and its mean over Q from 2 to 10 1/Å at two temperatures (right). The speckle comes from sampling 100 vectors in each shell of Q.

These are the peaks of the mean spectrum at 20 K. A peak is a bin, 1.31 meV wide, that stands over three combined standard errors above the dip between it and any higher one. The search starts after the first bin that lies wholly above 0.1 THz, and at most the ten highest are listed.

| Energy (meV) | THz | S (fm² per meV and atom) | Standard error of S over ten batches of directions |
| --- | --- | --- | --- |
| 4.6 | 1.11 | 0.3281 | ±0.0022 |
| 7.2 | 1.74 | 0.2958 | ±0.0018 |
| 24.2 | 5.86 | 0.0538 | ±0.0008 |
| 29.5 | 7.12 | 0.0754 | ±0.0008 |
| 34.7 | 8.39 | 0.0497 | ±0.0007 |
| 50.4 | 12.19 | 0.0236 | ±0.0003 |
| 59.6 | 14.41 | 0.0244 | ±0.0003 |
| 63.5 | 15.36 | 0.0230 | ±0.0003 |
| 74.0 | 17.89 | 0.0238 | ±0.0004 |
| 77.9 | 18.84 | 0.0221 | ±0.0004 |

## Ordering F3-5

The phonons are the learned potential's, from a supercell of 2850 atoms. In each of 40 shells of Q, 0.25 1/Å thick, 100 vectors were drawn at random. The table gives S(Q, E) in thousandths of fm² per meV and atom, averaged over ranges of Q in 1/Å. Empty rows are skipped. Below the optical modes the scattering comes from few of the vectors, and is the least sure. Warming fills the low modes, but its thermal factor also weakens every one-phonon line, so the warm spectrum can lie under the cold one at high energies.

| Energy (meV) | 20 K, Q 0 to 2 | 20 K, Q 2 to 4 | 20 K, Q 4 to 6 | 20 K, Q 6 to 8 | 20 K, Q 8 to 10 | 300 K, Q 2 to 10 |
| --- | --- | --- | --- | --- | --- | --- |
| 0.0 to 2.6 | 2.0 | 25.8 | 51.5 | 121.2 | 133.5 | 317.6 |
| 2.6 to 5.2 | 10.1 | 94.0 | 223.5 | 377.0 | 516.4 | 635.1 |
| 5.2 to 7.8 | 9.5 | 83.7 | 210.1 | 351.9 | 488.3 | 401.4 |
| 7.8 to 10.4 | 6.5 | 69.7 | 164.4 | 277.6 | 384.5 | 253.7 |
| 10.4 to 12.9 | 4.9 | 49.0 | 110.7 | 191.8 | 260.6 | 147.5 |
| 12.9 to 15.5 | 3.0 | 35.1 | 83.2 | 139.3 | 200.3 | 102.0 |
| 15.5 to 18.1 | 1.9 | 21.2 | 51.1 | 86.1 | 120.4 | 56.6 |
| 18.1 to 20.7 | 1.9 | 16.2 | 38.4 | 66.4 | 91.7 | 38.3 |
| 20.7 to 23.3 | 1.3 | 9.0 | 24.0 | 40.4 | 56.5 | 20.9 |
| 23.3 to 25.9 | 1.8 | 12.1 | 29.0 | 51.1 | 72.8 | 24.6 |
| 25.9 to 28.5 | 2.0 | 14.5 | 36.6 | 61.9 | 86.4 | 29.1 |
| 28.5 to 31.1 | 3.4 | 19.6 | 48.0 | 83.8 | 111.7 | 34.2 |
| 31.1 to 33.6 | 2.1 | 13.6 | 34.3 | 59.1 | 79.5 | 24.3 |
| 33.6 to 36.2 | 2.7 | 16.3 | 40.2 | 70.8 | 97.3 | 28.0 |
| 36.2 to 38.8 | 2.0 | 7.9 | 20.7 | 36.7 | 50.9 | 14.4 |
| 38.8 to 41.4 | 1.3 | 5.7 | 14.9 | 26.2 | 38.1 | 10.6 |
| 41.4 to 44.0 | 0.9 | 3.8 | 10.3 | 18.2 | 24.6 | 6.8 |
| 44.0 to 46.6 | 0.4 | 1.5 | 4.2 | 7.5 | 9.6 | 2.6 |
| 46.6 to 49.2 | 0.5 | 2.5 | 6.4 | 10.9 | 15.0 | 4.0 |
| 49.2 to 51.8 | 1.5 | 5.9 | 17.0 | 29.5 | 40.3 | 9.1 |
| 51.8 to 54.4 | 0.4 | 2.6 | 7.0 | 11.3 | 15.5 | 3.4 |
| 54.4 to 56.9 | 0.5 | 2.8 | 6.9 | 9.9 | 14.3 | 2.1 |
| 56.9 to 59.5 | 0.2 | 1.0 | 3.1 | 5.3 | 7.9 | 2.0 |
| 59.5 to 62.1 | 0.5 | 3.5 | 10.1 | 15.8 | 24.2 | 6.2 |
| 62.1 to 64.7 | 0.4 | 4.2 | 11.0 | 19.6 | 27.2 | 7.4 |
| 64.7 to 67.3 | 0.0 | 0.6 | 1.3 | 2.1 | 3.1 | 0.9 |
| 67.3 to 69.9 | 0.1 | 0.5 | 1.4 | 2.4 | 3.3 | 1.0 |
| 69.9 to 72.5 | 0.6 | 3.3 | 8.7 | 15.0 | 22.7 | 5.9 |
| 72.5 to 75.1 | 0.7 | 5.0 | 13.5 | 22.5 | 32.6 | 8.5 |
| 75.1 to 77.7 | 0.8 | 4.1 | 10.9 | 18.9 | 27.5 | 7.0 |
| 77.7 to 80.2 | 0.6 | 3.2 | 13.6 | 18.9 | 26.0 | 4.5 |
| 80.2 to 82.8 | 0.2 | 1.2 | 3.2 | 5.5 | 8.1 | 2.2 |
| 82.8 to 85.4 | 0.4 | 0.7 | 2.5 | 4.7 | 6.2 | 1.6 |
| 85.4 to 88.0 | 0.2 | 0.9 | 2.1 | 3.8 | 5.1 | 1.3 |
| 88.0 to 90.6 | 0.1 | 0.7 | 1.4 | 3.0 | 3.9 | 1.2 |
| 90.6 to 93.2 | 0.1 | 0.7 | 1.2 | 2.5 | 3.4 | 1.0 |
| 93.2 to 95.8 | 0.0 | 0.0 | 0.1 | 0.1 | 0.2 | 0.0 |
| 100.9 to 103.5 | 0.1 | 0.6 | 1.1 | 2.7 | 3.1 | 0.9 |
| 103.5 to 106.1 | 0.0 | 0.0 | 0.0 | 0.0 | 0.0 | 0.0 |
| 113.9 to 116.5 | 0.2 | 0.5 | 2.0 | 2.5 | 3.1 | 0.4 |
| 152.7 to 155.3 | 0.0 | 0.5 | 0.8 | 1.5 | 2.0 | 0.3 |
| 155.3 to 157.9 | 0.1 | 0.9 | 1.3 | 2.9 | 4.5 | 0.6 |
| 157.9 to 160.5 | 0.1 | 1.4 | 2.0 | 4.1 | 5.7 | 0.7 |
| 160.5 to 163.1 | 0.1 | 1.3 | 2.0 | 4.0 | 6.3 | 0.8 |

These are the peaks of the mean spectrum at 20 K. A peak is a bin, 1.29 meV wide, that stands over three combined standard errors above the dip between it and any higher one. The search starts after the first bin that lies wholly above 0.1 THz, and at most the ten highest are listed.

| Energy (meV) | THz | S (fm² per meV and atom) | Standard error of S over ten batches of directions |
| --- | --- | --- | --- |
| 4.5 | 1.10 | 0.3131 | ±0.0034 |
| 13.6 | 3.29 | 0.1290 | ±0.0016 |
| 18.8 | 4.54 | 0.0774 | ±0.0007 |
| 22.6 | 5.48 | 0.0416 | ±0.0005 |
| 26.5 | 6.42 | 0.0518 | ±0.0005 |
| 29.1 | 7.04 | 0.0791 | ±0.0006 |
| 31.7 | 7.67 | 0.0607 | ±0.0008 |
| 34.3 | 8.29 | 0.0575 | ±0.0009 |
| 49.8 | 12.05 | 0.0258 | ±0.0004 |
| 60.2 | 14.55 | 0.0234 | ±0.0002 |

## Limits

As a test, six supercells were drawn from the harmonic phonons' own distribution of displacements, with zero-point motion. This is the rms force that the harmonic constants miss in them, as a share of the whole, at the first of 100, 300 and 600 K where it passes 40%. The test's supercell is smaller than the phonons', and has harmonic constants of its own. A large share need not shift an element's mean frequency much.

| T (K) | All atoms of ordering F3-1 | C | F | Na | Si | Mn | Se | Pt | Pb |
| --- | --- | --- | --- | --- | --- | --- | --- | --- | --- |
| 300 | 51% | 37% | 62% | 51% | 22% | 24% | 32% | 23% | 42% |

| T (K) | All atoms of ordering F3-5 | C | F | Na | Si | Mn | Se | Pt | Pb |
| --- | --- | --- | --- | --- | --- | --- | --- | --- | --- |
| 300 | 48% | 35% | 55% | 49% | 24% | 24% | 36% | 25% | 47% |

The bars cover the sampling alone. Incoherent scattering, absorption, scattering by several phonons and the modes' widths are left out, as is which Q and E an instrument can reach. In ordering F3-1 51% of the rms force at 300 K isn't harmonic, so its values at that temperature and above are rough. In ordering F3-5 48% of the rms force at 300 K isn't harmonic, so its values at that temperature and above are rough. No separate long-range electric term is added to the phonons, so the splitting of longitudinal from transverse optical modes is missing at Γ and rough near it. The potential has no spins, and magnetic scattering is left out.
